# Raman spectrum: LiGaPdI4, polymorph S1

The nominal charges in LiGaPdI4 are Li +1, Ga +1, Pd +2 and I -1.

## The Raman tensors

A vibration scatters light if it changes the polarisability. The modes are from r²SCAN+rVV10. Third-order perturbation theory in r²SCAN, in our DFT code, gives how a shift of each atom changes the cell's polarisability. It also gives an estimate of its own error.

It returned these slopes of the polarisability in Å², for a shift of each atom along each axis, and 0.601 Å² as its estimate of any one's error. They were then made to sum to zero over the atoms, and averaged over the symmetry.

| Atom | Shift | xx | yy | zz | yz | xz | xy |
| --- | --- | --- | --- | --- | --- | --- | --- |
| Li1 | x | 0.0000 | 0.0000 | 0.0000 | -1.2730 | 0.0000 | 0.0120 |
| Li1 | y | -2.9378 | -1.2909 | -7.2801 | 0.0000 | 3.3979 | 0.0000 |
| Li1 | z | 0.0000 | 0.0000 | 0.0000 | -0.6448 | 0.0000 | 0.1637 |
| Li2 | x | -1.2909 | -2.9378 | -7.2801 | -3.3979 | 0.0000 | 0.0000 |
| Li2 | y | 0.0000 | 0.0000 | 0.0000 | 0.0000 | 1.2730 | 0.0120 |
| Li2 | z | 0.0000 | 0.0000 | 0.0000 | 0.0000 | -0.6448 | -0.1637 |
| Li3 | x | 1.2909 | 2.9378 | 7.2801 | -3.3979 | 0.0000 | 0.0000 |
| Li3 | y | 0.0000 | 0.0000 | 0.0000 | 0.0000 | 1.2730 | -0.0120 |
| Li3 | z | 0.0000 | 0.0000 | 0.0000 | 0.0000 | 0.6448 | -0.1637 |
| Li4 | x | 0.0000 | 0.0000 | 0.0000 | -1.2730 | 0.0000 | -0.0120 |
| Li4 | y | 2.9378 | 1.2909 | 7.2801 | 0.0000 | 3.3979 | 0.0000 |
| Li4 | z | 0.0000 | 0.0000 | 0.0000 | 0.6448 | 0.0000 | 0.1637 |
| Ga1 | x | 4.6442 | -9.7092 | 28.4804 | -4.8921 | 0.0000 | 0.0000 |
| Ga1 | y | 0.0000 | 0.0000 | 0.0000 | 0.0000 | -9.5636 | -2.5796 |
| Ga1 | z | 0.0000 | 0.0000 | 0.0000 | 0.0000 | 22.5457 | 1.4578 |
| Ga2 | x | -4.6442 | 9.7092 | -28.4804 | -4.8921 | 0.0000 | 0.0000 |
| Ga2 | y | 0.0000 | 0.0000 | 0.0000 | 0.0000 | -9.5636 | 2.5796 |
| Ga2 | z | 0.0000 | 0.0000 | 0.0000 | 0.0000 | -22.5457 | 1.4578 |
| Ga3 | x | 0.0000 | 0.0000 | 0.0000 | 9.5636 | 0.0000 | -2.5796 |
| Ga3 | y | -9.7092 | 4.6442 | 28.4804 | 0.0000 | 4.8921 | 0.0000 |
| Ga3 | z | 0.0000 | 0.0000 | 0.0000 | 22.5457 | 0.0000 | -1.4578 |
| Ga4 | x | 0.0000 | 0.0000 | 0.0000 | 9.5636 | 0.0000 | 2.5796 |
| Ga4 | y | 9.7092 | -4.6442 | -28.4804 | 0.0000 | 4.8921 | 0.0000 |
| Ga4 | z | 0.0000 | 0.0000 | 0.0000 | -22.5457 | 0.0000 | -1.4578 |
| Pd1 | x | 7.4068 | -2.4028 | -15.6915 | -2.5252 | -0.0492 | 1.4802 |
| Pd1 | y | 2.4028 | -7.4068 | 15.6915 | 0.0492 | 2.5252 | -1.4802 |
| Pd1 | z | 4.9043 | -4.9043 | 0.0000 | 6.4330 | -6.4330 | 0.0000 |
| Pd2 | x | 7.4068 | -2.4028 | -15.6915 | -2.5252 | 0.0492 | -1.4802 |
| Pd2 | y | -2.4028 | 7.4068 | -15.6915 | -0.0492 | 2.5252 | -1.4802 |
| Pd2 | z | -4.9043 | 4.9043 | 0.0000 | -6.4330 | -6.4330 | 0.0000 |
| Pd3 | x | -7.4068 | 2.4028 | 15.6915 | -2.5252 | 0.0492 | 1.4802 |
| Pd3 | y | 2.4028 | -7.4068 | 15.6915 | -0.0492 | 2.5252 | 1.4802 |
| Pd3 | z | -4.9043 | 4.9043 | 0.0000 | 6.4330 | 6.4330 | 0.0000 |
| Pd4 | x | -7.4068 | 2.4028 | 15.6915 | -2.5252 | -0.0492 | -1.4802 |
| Pd4 | y | -2.4028 | 7.4068 | -15.6915 | 0.0492 | 2.5252 | 1.4802 |
| Pd4 | z | 4.9043 | -4.9043 | 0.0000 | -6.4330 | 6.4330 | 0.0000 |
| I1 | x | 22.5973 | 13.4748 | 22.1000 | -0.0589 | 0.8593 | -2.6390 |
| I1 | y | -10.1360 | -33.7412 | -26.8689 | 3.1633 | 0.8436 | 2.2195 |
| I1 | z | 3.8437 | 0.9098 | 3.2595 | -5.0223 | 2.5038 | 1.5081 |
| I2 | x | -22.5973 | -13.4748 | -22.1000 | -0.0589 | 0.8593 | 2.6390 |
| I2 | y | 10.1360 | 33.7412 | 26.8689 | 3.1633 | 0.8436 | -2.2195 |
| I2 | z | 3.8437 | 0.9098 | 3.2595 | 5.0223 | -2.5038 | 1.5081 |
| I3 | x | 33.7412 | 10.1360 | 26.8689 | -0.8436 | 3.1633 | 2.2195 |
| I3 | y | 13.4748 | 22.5973 | 22.1000 | 0.8593 | 0.0589 | 2.6390 |
| I3 | z | 0.9098 | 3.8437 | 3.2595 | 2.5038 | 5.0223 | -1.5081 |
| I4 | x | -33.7412 | -10.1360 | -26.8689 | -0.8436 | 3.1633 | -2.2195 |
| I4 | y | -13.4748 | -22.5973 | -22.1000 | 0.8593 | 0.0589 | -2.6390 |
| I4 | z | 0.9098 | 3.8437 | 3.2595 | -2.5038 | -5.0223 | -1.5081 |
| I5 | x | 64.4095 | 5.4664 | 20.8158 | 3.3687 | 3.3035 | 2.1928 |
| I5 | y | 6.1812 | 17.8404 | 33.3998 | 1.6779 | -0.0587 | 5.0382 |
| I5 | z | 28.0588 | 10.4303 | 0.6927 | 12.5872 | 2.4036 | 1.8659 |
| I6 | x | 17.8404 | 6.1812 | 33.3998 | 0.0587 | 1.6779 | -5.0382 |
| I6 | y | -5.4664 | -64.4095 | -20.8158 | 3.3035 | -3.3687 | 2.1928 |
| I6 | z | 10.4303 | 28.0588 | 0.6927 | -2.4036 | 12.5872 | -1.8659 |
| I7 | x | -64.4095 | -5.4664 | -20.8158 | 3.3687 | 3.3035 | -2.1928 |
| I7 | y | -6.1812 | -17.8404 | -33.3998 | 1.6779 | -0.0587 | -5.0382 |
| I7 | z | 28.0588 | 10.4303 | 0.6927 | -12.5872 | -2.4036 | 1.8659 |
| I8 | x | -17.8404 | -6.1812 | -33.3998 | 0.0587 | 1.6779 | 5.0382 |
| I8 | y | 5.4664 | 64.4095 | 20.8158 | 3.3035 | -3.3687 | -2.1928 |
| I8 | z | 10.4303 | 28.0588 | 0.6927 | 2.4036 | -12.5872 | -1.8659 |
| I9 | x | -33.7412 | -10.1360 | -26.8689 | -0.8436 | -3.1633 | 2.2195 |
| I9 | y | 13.4748 | 22.5973 | 22.1000 | -0.8593 | 0.0589 | -2.6390 |
| I9 | z | -0.9098 | -3.8437 | -3.2595 | 2.5038 | -5.0223 | -1.5081 |
| I10 | x | 33.7412 | 10.1360 | 26.8689 | -0.8436 | -3.1633 | -2.2195 |
| I10 | y | -13.4748 | -22.5973 | -22.1000 | -0.8593 | 0.0589 | 2.6390 |
| I10 | z | -0.9098 | -3.8437 | -3.2595 | -2.5038 | 5.0223 | -1.5081 |
| I11 | x | -22.5973 | -13.4748 | -22.1000 | -0.0589 | -0.8593 | -2.6390 |
| I11 | y | -10.1360 | -33.7412 | -26.8689 | -3.1633 | 0.8436 | -2.2195 |
| I11 | z | -3.8437 | -0.9098 | -3.2595 | -5.0223 | -2.5038 | 1.5081 |
| I12 | x | 22.5973 | 13.4748 | 22.1000 | -0.0589 | -0.8593 | 2.6390 |
| I12 | y | 10.1360 | 33.7412 | 26.8689 | -3.1633 | 0.8436 | 2.2195 |
| I12 | z | -3.8437 | -0.9098 | -3.2595 | 5.0223 | 2.5038 | 1.5081 |
| I13 | x | -64.4095 | -5.4664 | -20.8158 | 3.3687 | -3.3035 | 2.1928 |
| I13 | y | 6.1812 | 17.8404 | 33.3998 | -1.6779 | -0.0587 | -5.0382 |
| I13 | z | -28.0588 | -10.4303 | -0.6927 | 12.5872 | -2.4036 | 1.8659 |
| I14 | x | -17.8404 | -6.1812 | -33.3998 | 0.0587 | -1.6779 | -5.0382 |
| I14 | y | -5.4664 | -64.4095 | -20.8158 | -3.3035 | -3.3687 | -2.1928 |
| I14 | z | -10.4303 | -28.0588 | -0.6927 | -2.4036 | -12.5872 | -1.8659 |
| I15 | x | 17.8404 | 6.1812 | 33.3998 | 0.0587 | -1.6779 | 5.0382 |
| I15 | y | 5.4664 | 64.4095 | 20.8158 | -3.3035 | -3.3687 | 2.1928 |
| I15 | z | -10.4303 | -28.0588 | -0.6927 | 2.4036 | 12.5872 | -1.8659 |
| I16 | x | 64.4095 | 5.4664 | 20.8158 | 3.3687 | -3.3035 | -2.1928 |
| I16 | y | -6.1812 | -17.8404 | -33.3998 | -1.6779 | -0.0587 | 5.0382 |
| I16 | z | -28.0588 | -10.4303 | -0.6927 | -12.5872 | 2.4036 | 1.8659 |

Summing over the atoms with a mode's eigenvector, over the roots of the masses, gives its Raman tensor, in Å²/√amu. A degenerate mode has one for each partner.

| cm⁻¹ | Symmetry | xx | yy | zz | yz | xz | xy |
| --- | --- | --- | --- | --- | --- | --- | --- |
| 29.9 | B2 | 0.000 | 0.000 | 0.000 | 0.000 | 0.000 | 0.309 |
| 35.8 | E | 0.000 | 0.000 | 0.000 | 0.013 | -0.278 | 0.000 |
| 35.8 | E | 0.000 | 0.000 | 0.000 | -0.278 | -0.013 | 0.000 |
| 39.9 | B1 | 0.211 | -0.211 | 0.000 | 0.000 | 0.000 | 0.000 |
| 41.0 | A1 | -1.728 | -1.728 | 1.496 | 0.000 | 0.000 | 0.000 |
| 45.2 | E | 0.000 | 0.000 | 0.000 | 0.624 | -0.108 | 0.000 |
| 45.2 | E | 0.000 | 0.000 | 0.000 | 0.108 | 0.624 | 0.000 |
| 49.6 | B2 | 0.000 | 0.000 | 0.000 | 0.000 | 0.000 | 0.752 |
| 52.8 | E | 0.000 | 0.000 | 0.000 | 0.837 | 0.109 | 0.000 |
| 52.8 | E | 0.000 | 0.000 | 0.000 | -0.109 | 0.837 | 0.000 |
| 55.0 | B1 | 2.434 | -2.434 | 0.000 | 0.000 | 0.000 | 0.000 |
| 55.8 | E | 0.000 | 0.000 | 0.000 | 1.374 | 0.152 | 0.000 |
| 55.8 | E | 0.000 | 0.000 | 0.000 | 0.152 | -1.374 | 0.000 |
| 57.4 | B1 | 1.233 | -1.233 | 0.000 | 0.000 | 0.000 | 0.000 |
| 58.1 | A1 | 2.447 | 2.447 | 5.436 | 0.000 | 0.000 | 0.000 |
| 59.9 | E | 0.000 | 0.000 | 0.000 | 0.491 | 0.334 | 0.000 |
| 59.9 | E | 0.000 | 0.000 | 0.000 | -0.334 | 0.491 | 0.000 |
| 63.2 | B2 | 0.000 | 0.000 | 0.000 | 0.000 | 0.000 | 0.555 |
| 65.8 | E | 0.000 | 0.000 | 0.000 | 0.357 | 0.042 | 0.000 |
| 65.8 | E | 0.000 | 0.000 | 0.000 | 0.042 | -0.357 | 0.000 |
| 68.6 | E | 0.000 | 0.000 | 0.000 | 1.647 | 0.509 | 0.000 |
| 68.6 | E | 0.000 | 0.000 | 0.000 | -0.509 | 1.647 | 0.000 |
| 69.0 | B2 | 0.000 | 0.000 | 0.000 | 0.000 | 0.000 | 0.358 |
| 70.8 | B1 | -4.741 | 4.741 | 0.000 | 0.000 | 0.000 | 0.000 |
| 73.9 | A1 | 2.484 | 2.484 | 11.055 | 0.000 | 0.000 | 0.000 |
| 77.5 | E | 0.000 | 0.000 | 0.000 | -0.034 | 0.018 | 0.000 |
| 77.5 | E | 0.000 | 0.000 | 0.000 | 0.018 | 0.034 | 0.000 |
| 81.3 | E | 0.000 | 0.000 | 0.000 | 0.586 | -0.013 | 0.000 |
| 81.3 | E | 0.000 | 0.000 | 0.000 | -0.013 | -0.586 | 0.000 |
| 83.1 | B1 | -1.741 | 1.741 | 0.000 | 0.000 | 0.000 | 0.000 |
| 83.6 | A1 | -1.152 | -1.152 | -3.533 | 0.000 | 0.000 | 0.000 |
| 84.9 | B2 | 0.000 | 0.000 | 0.000 | 0.000 | 0.000 | 0.093 |
| 84.9 | E | 0.000 | 0.000 | 0.000 | 1.467 | -1.233 | 0.000 |
| 84.9 | E | 0.000 | 0.000 | 0.000 | 1.233 | 1.467 | 0.000 |
| 85.1 | B1 | -4.172 | 4.172 | 0.000 | 0.000 | 0.000 | 0.000 |
| 89.4 | B2 | 0.000 | 0.000 | 0.000 | 0.000 | 0.000 | -0.284 |
| 96.2 | A1 | 1.751 | 1.751 | 2.803 | 0.000 | 0.000 | 0.000 |
| 102.0 | E | 0.000 | 0.000 | 0.000 | 0.764 | 0.006 | 0.000 |
| 102.0 | E | 0.000 | 0.000 | 0.000 | 0.006 | -0.764 | 0.000 |
| 114.5 | E | 0.000 | 0.000 | 0.000 | -0.054 | 1.749 | 0.000 |
| 114.5 | E | 0.000 | 0.000 | 0.000 | -1.749 | -0.054 | 0.000 |
| 117.5 | B2 | 0.000 | 0.000 | 0.000 | 0.000 | 0.000 | -0.986 |
| 129.7 | A1 | 0.227 | 0.227 | 0.837 | 0.000 | 0.000 | 0.000 |
| 135.0 | B1 | -1.577 | 1.577 | 0.000 | 0.000 | 0.000 | 0.000 |
| 137.6 | E | 0.000 | 0.000 | 0.000 | 1.744 | -0.165 | 0.000 |
| 137.6 | E | 0.000 | 0.000 | 0.000 | 0.165 | 1.744 | 0.000 |
| 138.3 | A1 | 11.836 | 11.836 | 7.515 | 0.000 | 0.000 | 0.000 |
| 156.3 | B2 | 0.000 | 0.000 | 0.000 | 0.000 | 0.000 | 0.937 |
| 161.0 | E | 0.000 | 0.000 | 0.000 | -0.762 | -0.380 | 0.000 |
| 161.0 | E | 0.000 | 0.000 | 0.000 | -0.380 | 0.762 | 0.000 |
| 164.3 | B2 | 0.000 | 0.000 | 0.000 | 0.000 | 0.000 | -0.252 |
| 170.4 | E | 0.000 | 0.000 | 0.000 | 0.111 | 0.298 | 0.000 |
| 170.4 | E | 0.000 | 0.000 | 0.000 | 0.298 | -0.111 | 0.000 |
| 171.3 | B1 | -4.796 | 4.796 | 0.000 | 0.000 | 0.000 | 0.000 |
| 174.2 | E | 0.000 | 0.000 | 0.000 | -1.006 | -1.885 | 0.000 |
| 174.2 | E | 0.000 | 0.000 | 0.000 | -1.885 | 1.006 | 0.000 |
| 176.7 | B2 | 0.000 | 0.000 | 0.000 | 0.000 | 0.000 | -0.677 |
| 180.7 | E | 0.000 | 0.000 | 0.000 | -0.148 | 0.746 | 0.000 |
| 180.7 | E | 0.000 | 0.000 | 0.000 | 0.746 | 0.148 | 0.000 |
| 212.3 | E | 0.000 | 0.000 | 0.000 | -0.012 | -0.850 | 0.000 |
| 212.3 | E | 0.000 | 0.000 | 0.000 | -0.850 | 0.012 | 0.000 |
| 213.1 | A1 | 1.886 | 1.886 | 2.719 | 0.000 | 0.000 | 0.000 |
| 213.9 | B1 | -1.413 | 1.413 | 0.000 | 0.000 | 0.000 | 0.000 |
| 219.2 | E | 0.000 | 0.000 | 0.000 | -0.858 | 1.783 | 0.000 |
| 219.2 | E | 0.000 | 0.000 | 0.000 | -1.783 | -0.858 | 0.000 |
| 235.5 | B2 | 0.000 | 0.000 | 0.000 | 0.000 | 0.000 | -0.377 |
| 241.6 | B1 | -0.442 | 0.442 | 0.000 | 0.000 | 0.000 | 0.000 |
| 248.9 | A1 | -0.875 | -0.875 | 5.595 | 0.000 | 0.000 | 0.000 |
| 253.6 | E | 0.000 | 0.000 | 0.000 | 1.736 | -0.104 | 0.000 |
| 253.6 | E | 0.000 | 0.000 | 0.000 | -0.104 | -1.736 | 0.000 |

## The lines of a powder

A powder sees only a tensor's mean a and its anisotropy γ, summed in squares over any partners. The activity, here for each primitive cell, is 45a² + 7γ², and the depolarisation ratio is 3γ²/(45a² + 4γ²), which is 0.75 unless the mode keeps the whole symmetry. For the strongest line, at 74 cm⁻¹ (A1), a² = 28.5276 and γ² = 73.4629 Å⁴/amu, so 45a² + 7γ² = 1797.98. A line's area is the activity times (ν₀ − ν)⁴ (n + 1)/ν, where ν₀ is the laser's 18,797 cm⁻¹ and n is the mode's occupation, here 2.353 at 300 K. These modes include polar ones. Light that is sent straight back makes a wave along its own path, whose field mixes those modes and moves some of their scattering to other frequencies. So the waves were found for 300 directions, and each one's scattering was shared among the modes that it is made of, with a weight of 1/(1 + (Δ/15 cm⁻¹)⁴) for its distance Δ from each. That usually lowers a polar line's activity, and mixing can raise it. The depolarisation ratios are those of the plain tensors. For this line the activity that is seen becomes 1797.98. As the share of the light that is sent straight back, this line's is 6896 × 10⁻⁹ per cm and steradian.

| cm⁻¹ | Symmetry | a² | γ² | Activity (Å⁴/amu) | Activity seen | Depolarisation | Area (strongest = 100) | Kinetic energy and motion |
| --- | --- | --- | --- | --- | --- | --- | --- | --- |
| 29.9 | B2 | 0 | 0.286 | 2.00 | 2.00 | 0.75 | 0.6 | I 56%, Ga 27%, Pd 17% |
| 35.8 | E | 0 | 0.466 | 3.26 | 3.16 | 0.75 | 0.7 | I 62%, Ga 20%, Pd 18% |
| 39.9 | B1 | 0 | 0.134 | 0.937 | 0.937 | 0.75 | 0.2 | I 91% |
| 41.0 | A1 | 0.427 | 10.4 | 92.0 | 92.0 | 0.51 | 15.5 | I 91% |
| 45.2 | E | 0 | 2.41 | 16.9 | 17.8 | 0.75 | 2.5 | I 85% |
| 49.6 | B2 | 0 | 1.69 | 11.9 | 11.9 | 0.75 | 1.4 | I 88% |
| 52.8 | E | 0 | 4.27 | 29.9 | 27.2 | 0.75 | 2.8 | I 88% |
| 55.0 | B1 | 0 | 17.8 | 124 | 124 | 0.75 | 12.0 | I 76%, Pd 23% |
| 55.8 | E | 0 | 11.5 | 80.3 | 81.0 | 0.75 | 7.6 | I 87% |
| 57.4 | B1 | 0 | 4.56 | 31.9 | 31.9 | 0.75 | 2.8 | I 84% |
| 58.1 | A1 | 11.9 | 8.94 | 596 | 596 | 0.05 | 51.9 | I 93% |
| 59.9 | E | 0 | 2.12 | 14.8 | 17.1 | 0.75 | 1.4 | I 90% |
| 63.2 | B2 | 0 | 0.925 | 6.47 | 6.47 | 0.75 | 0.5 | I 69%, Pd 17% |
| 65.8 | E | 0 | 0.775 | 5.43 | 4.53 | 0.75 | 0.3 | I 72%, Pd 20% |
| 68.6 | E | 0 | 17.8 | 125 | 109 | 0.75 | 6.9 | I 69%, Ga 19% |
| 69.0 | B2 | 0 | 0.384 | 2.69 | 2.69 | 0.75 | 0.2 | I 89% |
| 70.8 | B1 | 0 | 67.4 | 472 | 472 | 0.75 | 28.4 | I 86% |
| 73.9 | A1 | 28.5 | 73.5 | 1798 | 1798 | 0.14 | 100.0 | I 54%, Pd 33% |
| 77.5 | E | 0 | 0.0090 | 0.0630 | 0.623 | 0.75 | 0.0 | I 84% |
| 81.3 | E | 0 | 2.06 | 14.4 | 13.0 | 0.75 | 0.6 | I 92% |
| 83.1 | B1 | 0 | 9.10 | 63.7 | 63.7 | 0.75 | 2.8 | I 96% |
| 83.6 | A1 | 3.78 | 5.67 | 210 | 210 | 0.09 | 9.3 | I 96% |
| 84.9 | B2 | 0 | 0.0257 | 0.180 | 0.180 | 0.75 | 0.0 | I 88% |
| 84.9 | E | 0 | 22.0 | 154 | 174 | 0.75 | 7.5 | I 78% |
| 85.1 | B1 | 0 | 52.2 | 366 | 366 | 0.75 | 15.7 | I 62%, Pd 25% |
| 89.4 | B2 | 0 | 0.242 | 1.69 | 1.69 | 0.75 | 0.1 | I 81% |
| 96.2 | A1 | 4.42 | 1.11 | 206 | 206 | 0.02 | 7.1 | I 96% |
| 102.0 | E | 0 | 3.51 | 24.5 | 22.5 | 0.75 | 0.7 | I 67%, Pd 17%, Ga 15%; stretches Pd–I |
| 114.5 | E | 0 | 18.4 | 129 | 127 | 0.75 | 3.2 | I 81%, Pd 16% |
| 117.5 | B2 | 0 | 2.92 | 20.4 | 20.4 | 0.75 | 0.5 | I 72%, Ga 27% |
| 129.7 | A1 | 0.185 | 0.372 | 10.9 | 10.9 | 0.11 | 0.2 | I 69%, Pd 31%; stretches Pd–I |
| 135.0 | B1 | 0 | 7.46 | 52.2 | 52.2 | 0.75 | 1.0 | I 52%, Pd 43% |
| 137.6 | E | 0 | 18.4 | 129 | 124 | 0.75 | 2.3 | I 79%, Pd 18%; stretches Pd–I |
| 138.3 | A1 | 108 | 18.7 | 4994 | 4994 | 0.01 | 90.0 | I 89%; stretches Pd–I |
| 156.3 | B2 | 0 | 2.63 | 18.4 | 18.4 | 0.75 | 0.3 | Pd 27%, Ga 27%, Li 25% |
| 161.0 | E | 0 | 4.34 | 30.4 | 29.2 | 0.75 | 0.4 | Pd 47%, Ga 38% |
| 164.3 | B2 | 0 | 0.191 | 1.34 | 1.34 | 0.75 | 0.0 | Li 34%, Ga 30%, I 19% |
| 170.4 | E | 0 | 0.607 | 4.25 | 14.1 | 0.75 | 0.2 | Pd 47%, I 32%; stretches Pd–I |
| 171.3 | B1 | 0 | 69.0 | 483 | 483 | 0.75 | 6.0 | Pd 57%, I 42%; stretches Pd–I |
| 174.2 | E | 0 | 27.4 | 192 | 136 | 0.75 | 1.7 | Ga 37%, I 26%, Li 21%; stretches Ga–I and Pd–I |
| 176.7 | B2 | 0 | 1.38 | 9.64 | 9.64 | 0.75 | 0.1 | Li 62%, Ga 23% |
| 180.7 | E | 0 | 3.47 | 24.3 | 66.5 | 0.75 | 0.8 | Li 72% |
| 212.3 | E | 0 | 4.34 | 30.4 | 45.0 | 0.75 | 0.4 | Li 43%, Ga 39% |
| 213.1 | A1 | 4.68 | 0.695 | 216 | 216 | 0.01 | 1.9 | Li 54%, Ga 34% |
| 213.9 | B1 | 0 | 5.99 | 41.9 | 41.9 | 0.75 | 0.4 | Li 45%, Ga 32%, Pd 17% |
| 219.2 | E | 0 | 23.5 | 164 | 66.5 | 0.75 | 0.6 | Li 74%, Ga 20% |
| 235.5 | B2 | 0 | 0.426 | 2.98 | 2.98 | 0.75 | 0.0 | Li 73%, Ga 22% |
| 241.6 | B1 | 0 | 0.587 | 4.11 | 4.11 | 0.75 | 0.0 | Li 51%, Ga 35% |
| 248.9 | A1 | 1.64 | 41.9 | 367 | 367 | 0.52 | 2.5 | Ga 46%, Li 42% |
| 253.6 | E | 0 | 18.1 | 127 | 132 | 0.75 | 0.9 | Li 59%, Ga 33% |

The Raman tensors are static ones, which hold for a laser well below the crystal's electronic transitions. On its k-mesh, r²SCAN+rVV10 gives 0.78 eV for both the gap and the smallest direct gap. The r²SCAN run for the field gives a gap of 0.80 eV on its own mesh. The laser's 2.33 eV is above every gap calculated here, so the crystal is likely to absorb the light and scatter it resonantly.

These gaps are only a guide to where absorption starts, since semilocal functionals tend to make gaps too small, a k-mesh can miss the band edges, and excitons are left out. The modes' frequencies and symmetries don't depend on the laser, but the strengths are those of scattering far from resonance, and a spectrum measured with this laser may have different ones.

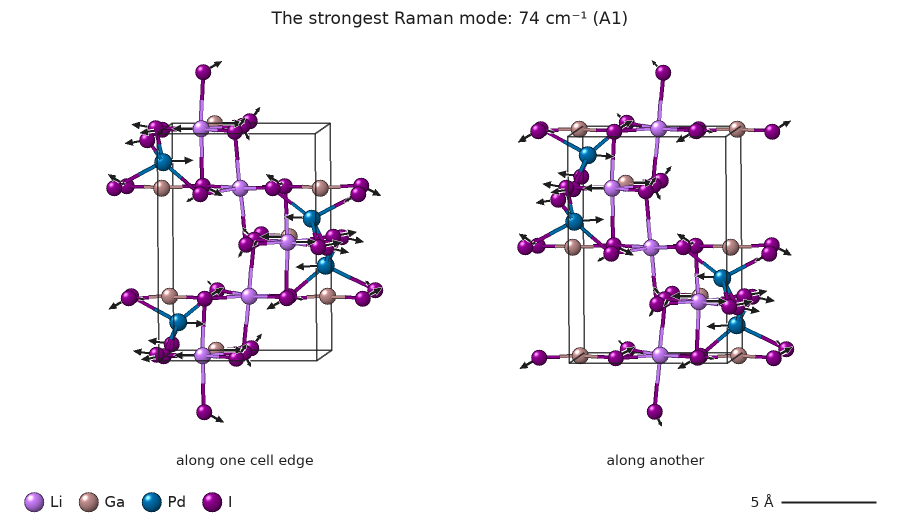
The strongest Raman mode of polymorph S1 of LiGaPdI4, at 74 cm⁻¹ (A1). Its kinetic energy and motion: I 54%, Pd 33%. The arrows give the atoms' displacements, much enlarged and seen along two edges of the cell. Those under 15% of the largest are left out.

With each line a Lorentzian of 6 cm⁻¹, an assumed width, the spectrum's peaks are as follows, in % of the tallest.

| cm⁻¹ | Height |
| --- | --- |
| 41 | 17.3 |
| 58 | 61.0 |
| 74 | 100.0 |
| 84 | 36.4 |
| 96 | 10.6 |
| 115 | 5.3 |
| 138 | 76.5 |
| 172 | 6.8 |
| 213 | 2.5 |
| 249 | 2.4 |

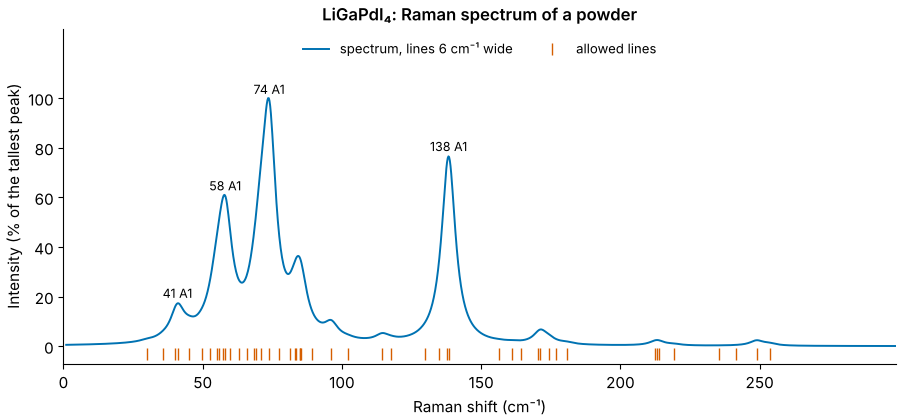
The Stokes Raman spectrum of a powder of polymorph S1 of LiGaPdI4, for a laser at 532 nm and 300 K, with resonance left out, with an assumed width of 6 cm⁻¹. The ticks mark every real line that symmetry allows.

## Error bars

The program's estimate of 0.601 Å² is 1% of the largest slope, 64.4 Å². An area goes as a slope's square, so the strongest lines' areas are within about 2%, and weak lines' less well.

The error bars are numerical, and rounded up. They leave out the functional's own error, which is usually the larger, and all effects of temperature.

```
Our DFT code, r²SCAN, the Raman tensors by third-order perturbation theory: 28 atoms (P4_322 at rest), 3×3×2 k-points, 500 eV, 31 s on one NVIDIA H100 GPU
```

## Limits

The polarisability is the static one. Widths are assumed, and overtones and longitudinal lines are left out.
